# Adsorption of small molecules: Sr3V5F26, polymorph S2

The nominal charges in Sr3V5F26 are Sr +2, V +4 and F -1.

## Set-up

The slabs are cut from polymorph S2, as DFT relaxed it. Its indices are those of the surface energies.

The adsorption energy is E = E_both − E_slab − E_molecule, which is negative where the molecule binds. It bears on how the crystal takes to air, and on its use as a sensor or a catalyst.

The face is (001), on its best cut. It is the upper side of the (001) slab, whose other side differs and isn't searched. It is in a slab of 136 atoms whose surface cell is 10.29 by 8.89 Å at 80.7°, with one molecule in it. The sites are searched in PET-MAD, an open machine-learned potential trained on r²SCAN, with the D3 dispersion correction added. In each try the molecule is turned at random, lowered at a random place until it touches, and relaxed together with 2 of the slab's atoms. Those over 4 Å under the top are held. So are the magnetic atoms and their nearest neighbours, out to 1.15 times each one's shortest distance, where PET-OMat had relaxed them, since PET-MAD has no spin. Any binding to them is therefore unsure, in either direction. Water is also started split, as OH and H. A molecule counts as split if its own bonds have changed. After each try the molecule is taken away and the face relaxed again. If that lies over 0.05 eV under the clean face, the molecule has also set off a change of the face, and E_slab is the changed face's energy. A try doesn't count if it gains over 6 eV, if it only swaps an H with the slab, or if the molecule or a piece of it ends over 4.5 Å from the slab.

## The search

PET-MAD returned −886.2192 eV for the clean slab, and the following for the molecules alone.

| Molecule | Energy (eV) | Bonds (Å) |
| --- | --- | --- |
| H₂O | −15.3019 | O–H 0.96, O–H 0.96 |
| CO₂ | −24.7570 | C–O 1.16, C–O 1.16 |
| CO | −16.0395 | O–C 1.13 |
| NH₃ | −20.7768 | N–H 1.01, N–H 1.01, N–H 1.01 |

### H₂O

The contacts are the shortest distance from each of the molecule's elements to the slab, and name the molecule's atom first. The height is its mean above the face's outermost atom.

| Started | Ended | Energy (eV) | E_slab (eV) | Adsorption energy (eV) | Its bonds (Å) | Closest contacts (Å) | Height (Å) | Face's largest move (Å) | Counts |
| --- | --- | --- | --- | --- | --- | --- | --- | --- | --- |
| whole | whole | −902.2120 | −886.2192 | −0.691 | O–H 0.96, O–H 0.96 | H–F 2.32, O–Sr 2.60 | 0.58 | 0.07 | yes |
| whole | whole | −902.2040 | −886.2192 | −0.683 | O–H 0.96, O–H 0.96 | H–F 2.40, O–Sr 2.56 | 0.60 | 0.06 | yes |
| split | whole | −902.1552 | −886.2192 | −0.634 | O–H 0.96, O–H 0.96 | H–F 2.32, O–Sr 2.64 | 0.47 | 0.07 | yes, though still falling |
| whole | whole | −901.7878 | −886.2192 | −0.267 | O–H 0.96, O–H 0.96 | H–F 2.25, O–F 2.93 | 1.00 | 0.02 | yes |
| whole | whole | −901.7877 | −886.2192 | −0.267 | O–H 0.96, O–H 0.96 | H–F 2.22, O–F 3.02 | 1.03 | 0.01 | yes |
| whole | whole | −901.7834 | −886.2192 | −0.262 | O–H 0.96, O–H 0.96 | H–F 2.11, O–F 3.02 | 1.56 | 0.02 | yes |
| whole | whole | −901.6754 | −886.2192 | −0.154 | O–H 0.96, O–H 0.96 | H–F 2.23, O–F 3.19 | 2.71 | 0.01 | yes |
| whole | whole | −901.6545 | −886.2192 | −0.133 | O–H 0.96, O–H 0.96 | H–F 2.18, O–F 3.14 | 2.67 | 0.01 | yes |
| split | whole | −901.4733 | −886.2192 | 0.048 | O–H 0.96, O–H 0.96 | O–F 3.34, H–F 3.83 | 3.58 | 0.03 | yes, though still falling |
| split | split | −897.8705 | −886.2192 | 3.651 | O–H 0.96 | H–F 0.94, O–Sr 2.36 | 0.47 | 0.24 | yes |
| split | split | −896.3494 | −886.2192 | 5.172 | O–H 0.97 | H–F 0.97, O–F 2.60 | 0.15 | 0.27 | yes |
| split | split | −896.1047 | −886.2192 | 5.416 | O–H 0.97 | H–F 0.98, O–F 2.23 | −0.43 | 0.05 | yes |
| split | split | −896.0895 | −886.2192 | 5.432 | O–H 0.97 | H–F 0.97, O–F 3.35 | 0.91 | 0.36 | yes, though still falling |
| split | split | −895.8841 | −886.2192 | 5.637 | O–H 0.96 | H–F 2.03, O–Sr 2.30 | 0.31 | 0.20 | yes |

### CO₂

| Started | Ended | Energy (eV) | E_slab (eV) | Adsorption energy (eV) | Its bonds (Å) | Closest contacts (Å) | Height (Å) | Face's largest move (Å) | Counts |
| --- | --- | --- | --- | --- | --- | --- | --- | --- | --- |
| whole | whole | −911.4208 | −886.2192 | −0.445 | C–O 1.15, C–O 1.16 | O–F 2.70, C–F 2.83 | 1.28 | 0.04 | yes |
| whole | whole | −911.4192 | −886.2192 | −0.443 | C–O 1.15, C–O 1.16 | O–F 2.68, C–F 2.77 | 1.25 | 0.05 | yes |
| whole | whole | −911.4119 | −886.2192 | −0.436 | C–O 1.16, C–O 1.16 | C–F 2.76, O–F 2.78 | 0.89 | 0.08 | yes |
| whole | whole | −911.3372 | −886.2192 | −0.361 | C–O 1.16, C–O 1.16 | C–F 2.85, O–F 2.88 | 1.22 | 0.01 | yes |
| whole | whole | −911.3272 | −886.2192 | −0.351 | C–O 1.16, C–O 1.16 | C–F 2.93, O–F 2.94 | 1.53 | 0.01 | yes |
| whole | whole | −911.3191 | −886.2192 | −0.343 | C–O 1.16, C–O 1.16 | C–F 2.88, O–F 2.98 | 1.62 | 0.01 | yes |
| whole | whole | −911.2801 | −886.2192 | −0.304 | C–O 1.16, C–O 1.16 | O–F 2.86, C–F 3.22 | 1.41 | 0.02 | yes |

### CO

| Started | Ended | Energy (eV) | E_slab (eV) | Adsorption energy (eV) | Its bonds (Å) | Closest contacts (Å) | Height (Å) | Face's largest move (Å) | Counts |
| --- | --- | --- | --- | --- | --- | --- | --- | --- | --- |
| whole | whole | −902.5943 | −886.2192 | −0.336 | O–C 1.12 | C–F 2.72, O–F 3.36 | 1.10 | 0.03 | yes |
| whole | whole | −902.5936 | −886.2192 | −0.335 | O–C 1.12 | C–F 2.79, O–F 3.50 | 1.14 | 0.03 | yes |
| whole | whole | −902.4781 | −886.2192 | −0.219 | O–C 1.13 | O–F 2.90, C–F 3.32 | 1.11 | 0.01 | yes |
| whole | whole | −902.4434 | −886.2192 | −0.185 | O–C 1.13 | C–F 2.96, O–F 3.00 | 1.22 | 0.01 | yes |
| whole | whole | −902.4312 | −886.2192 | −0.173 | O–C 1.13 | O–F 3.12, C–F 3.17 | 1.50 | 0.01 | yes |
| whole | whole | −902.3860 | −886.2192 | −0.127 | O–C 1.13 | O–F 2.93, C–F 3.24 | 1.79 | 0.02 | yes |
| whole | whole | −902.3333 | −886.2192 | −0.075 | O–C 1.12 | O–F 3.38, C–F 3.46 | 3.23 | 0.01 | yes |

### NH₃

| Started | Ended | Energy (eV) | E_slab (eV) | Adsorption energy (eV) | Its bonds (Å) | Closest contacts (Å) | Height (Å) | Face's largest move (Å) | Counts |
| --- | --- | --- | --- | --- | --- | --- | --- | --- | --- |
| whole | whole | −907.8182 | −886.2192 | −0.822 | N–H 1.01, N–H 1.01, N–H 1.01 | H–F 2.47, N–Sr 2.70 | 0.70 | 0.08 | yes |
| whole | whole | −907.3135 | −886.2192 | −0.318 | N–H 1.01, N–H 1.01, N–H 1.01 | H–F 2.43, N–F 3.23 | 1.05 | 0.02 | yes |
| whole | whole | −907.2292 | −886.2192 | −0.233 | N–H 1.01, N–H 1.01, N–H 1.01 | H–F 2.41, N–F 3.25 | 1.35 | 0.02 | yes |
| whole | whole | −907.2054 | −886.2192 | −0.209 | N–H 1.01, N–H 1.01, N–H 1.01 | H–F 2.48, N–F 3.30 | 1.66 | 0.02 | yes |
| whole | whole | −907.1910 | −886.2192 | −0.195 | N–H 1.01, N–H 1.01, N–H 1.01 | H–F 2.56, N–F 2.98 | 1.41 | 0.03 | yes |
| whole | whole | −907.1521 | −886.2192 | −0.156 | N–H 1.01, N–H 1.01, N–H 1.01 | H–F 2.56, N–F 3.11 | 2.88 | 0.02 | yes |
| whole | whole | −907.1431 | −886.2192 | −0.147 | N–H 1.01, N–H 1.01, N–H 1.01 | H–F 2.66, N–F 3.13 | 2.48 | 0.01 | yes |

For the most strongly bound try, NH₃, E = −907.8182 − (−886.2192) − (−20.7768) = −0.822 eV. The whole search took 7 minutes on a machine with 60 CPU cores.

## Result

| Molecule | PET-MAD (eV) | Closest contacts (Å) |
| --- | --- | --- |
| NH₃ | −0.82 | H–F 2.47, N–Sr 2.70 |
| H₂O | −0.69 | H–F 2.32, O–Sr 2.60 |
| CO₂ | −0.44 | O–F 2.70, C–F 2.83 |
| CO | −0.34 | C–F 2.72, O–F 3.36 |
| H₂O, split | 3.65 | H–F 0.94, O–Sr 2.36 |

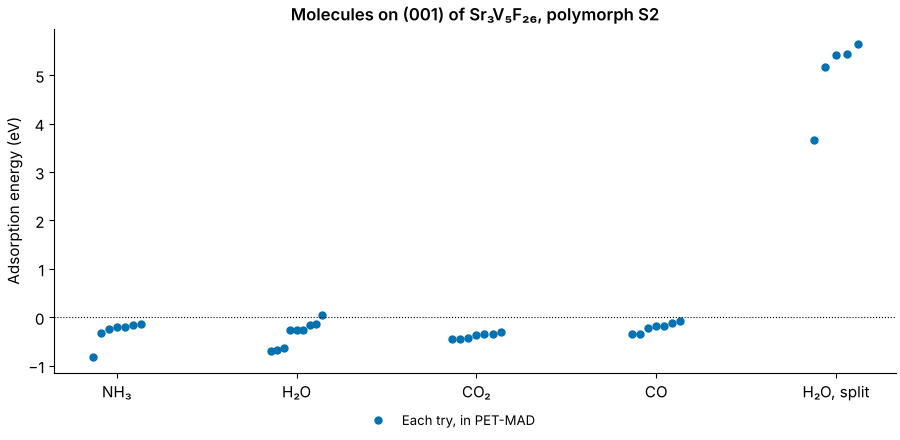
The adsorption energy at the end of each try that counts. Below zero the molecule is bound.

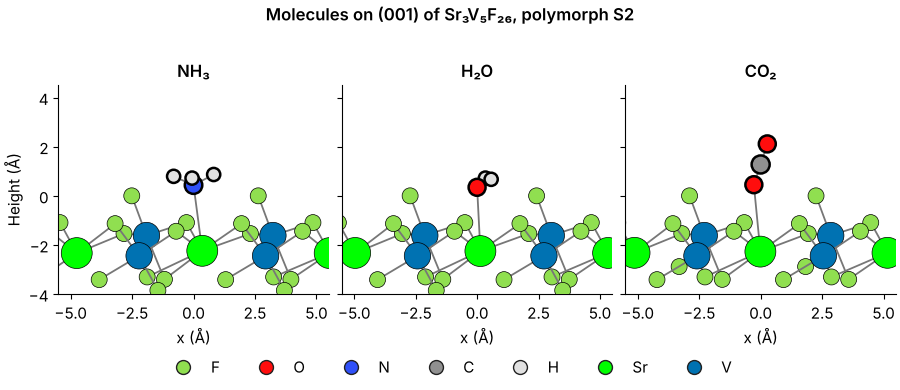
The geometries of the most strongly bound molecules in PET-MAD, seen along y, with a slice of the slab 7.2 Å deep. The molecule's atoms have heavy outlines and are drawn in front, and heights are from the face's outermost atom, which can lie outside the slice.

## Limits

These are static energies at 0 K for one molecule in each cell, with no zero-point energy or entropy. No barrier to splitting was calculated, and a search from random starts can miss the lowest site. Molecules with a spin, such as O₂, were left out, as PET-MAD has none. CO₂ was only started straight, and its lowest try stayed nearly so. Bent and bonded to the face, it might bind far more strongly. No try has a value in DFT, so these have no error bar.

## Warnings and later runs

These are from the report's output for this calculation, and apply here too.

PET-MAD usually overbinds CO₂. On other faces, DFT bound it more weakly in 95% of 257 checks, by a median of 0.15 eV, or 28%.
